# Carrier masses and polarons: Nb2V6SnO21, polymorph S2389

The bands are VASP's, in r²SCAN, with a Hubbard U where the polymorph has one.

The nominal charges in Nb2V6SnO21 are Nb +5, V +5, Sn +2 and O -2.

## Carrier masses and polarons of Nb2V6SnO21 (S2389)

The values are those of state S2389, which stands for the polymorph.

### The bands

The cell, in Å, is the one relaxed in r²SCAN+rVV10, with 60 atoms. Tensors below are in its Cartesian frame, directions in square brackets are the nearest short multiples of its vectors, within 8°, and k-points are fractions of its reciprocal vectors.

```
    9.3539     0.0061    -0.0024
    3.5617     8.9786     0.0104
    4.0121    -1.0025     9.6551
```

The density was found in r²SCAN+U without spin–orbit coupling, in VASP, with plane waves to 500 eV on a 3×3×3 mesh. rVV10, which serves the forces, is left out. The last run stopped on the change in energy, with the density's residual still at 0.027. U − J is 2.6 eV on V d, as fixed by matching HSE06's moment in this compound. The moments were started parallel, as in the lowest of the calculated orders that fit this cell, and the cell ended with 4.0 μB. That state is kept at every temperature. That parts the two spins' edges by over 1.2 eV for holes and 1 meV for electrons. Once heat disorders the moments both spins would count alike, which can double a band's effective density of states and add up to (k/e) ln 2 to the size of its Seebeck coefficient.

VASP printed these iterations, with the energy, its change and the residuals:

```
       N       E                     dE             d eps       ncg     rms          rms(c)
DAV:   1     0.121675642447E+05    0.12168E+05   -0.20139E+05 27360   0.485E+03
DAV:   2     0.300346054327E+04   -0.91641E+04   -0.86156E+04 30180   0.163E+03
DAV:   3     0.308051745692E+02   -0.29727E+04   -0.27773E+04 32840   0.805E+02
DAV:   4    -0.844724032130E+03   -0.87553E+03   -0.81792E+03 32960   0.515E+02
DAV:   5    -0.105946659528E+04   -0.21474E+03   -0.20940E+03 32640   0.307E+02
DAV:   6    -0.111751782891E+04   -0.58051E+02   -0.56988E+02 33600   0.169E+02    0.152E+02
DAV:   7    -0.751215951034E+03    0.36630E+03   -0.28405E+02 31360   0.143E+02    0.923E+01
DAV:   8    -0.741251489908E+03    0.99645E+01   -0.53652E+02 33190   0.154E+02    0.651E+01
DAV:   9    -0.728441367957E+03    0.12810E+02   -0.11149E+02 33130   0.996E+01    0.586E+01
DAV:  10    -0.729303599931E+03   -0.86223E+00   -0.18037E+01 33600   0.299E+01    0.645E+01
DAV:  11    -0.726622248143E+03    0.26814E+01   -0.61225E+00 32810   0.209E+01    0.649E+01
DAV:  12    -0.728773859895E+03   -0.21516E+01   -0.11136E+01 31660   0.145E+01    0.699E+01
DAV:  13    -0.731037275753E+03   -0.22634E+01   -0.12057E+01 33300   0.207E+01    0.889E+01
DAV:  14    -0.730616882239E+03    0.42039E+00   -0.31559E+00 33000   0.168E+01    0.854E+01
DAV:  15    -0.728752417052E+03    0.18645E+01   -0.10604E+00 32710   0.780E+00    0.732E+01
DAV:  16    -0.727501098460E+03    0.12513E+01   -0.11809E+00 33140   0.485E+00    0.604E+01
DAV:  17    -0.727602434921E+03   -0.10134E+00   -0.21003E-01 31570   0.382E+00    0.578E+01
DAV:  18    -0.727480904978E+03    0.12153E+00   -0.10188E-01 32510   0.154E+00    0.555E+01
DAV:  19    -0.727523548548E+03   -0.42644E-01   -0.24139E-02 28230   0.134E+00    0.560E+01
DAV:  20    -0.726638008054E+03    0.88554E+00   -0.68601E-01 29830   0.379E+00    0.460E+01
DAV:  21    -0.726045321852E+03    0.59269E+00   -0.13418E+00 32930   0.502E+00    0.265E+01
DAV:  22    -0.725952512610E+03    0.92809E-01   -0.34010E-01 33160   0.433E+00    0.200E+01
DAV:  23    -0.725847434902E+03    0.10508E+00   -0.31114E-01 32610   0.277E+00    0.151E+01
DAV:  24    -0.725839143609E+03    0.82913E-02   -0.11348E-01 33320   0.249E+00    0.124E+01
DAV:  25    -0.725823739897E+03    0.15404E-01   -0.69791E-02 31800   0.141E+00    0.100E+01
DAV:  26    -0.725795471472E+03    0.28268E-01   -0.10024E-01 32220   0.155E+00    0.595E+00
DAV:  27    -0.725788761677E+03    0.67098E-02   -0.66386E-02 32960   0.133E+00    0.231E+00
DAV:  28    -0.725789263570E+03   -0.50189E-03   -0.23070E-02 31590   0.984E-01    0.128E+00
DAV:  29    -0.725789700753E+03   -0.43718E-03   -0.13033E-02 30520   0.619E-01    0.508E-01
DAV:  30    -0.725790293722E+03   -0.59297E-03   -0.73331E-03 28530   0.501E-01    0.253E-01
DAV:  31    -0.725790655972E+03   -0.36225E-03   -0.27177E-03 25490   0.369E-01    0.270E-01
DAV:  32    -0.725790709615E+03   -0.53643E-04   -0.73179E-04 19810   0.238E-01
   1 F= -.72579071E+03 E0= -.72579071E+03  d E =-.275309E-12  mag=     4.0006
```

Transport needs the bands' slopes within a few kT of each edge, which a uniform mesh smooths over where a valley is narrow. So the levels were found on a 4×4×4 mesh, and its spacing was then halved, up to three times, wherever a band bends sharply near an edge. That gave 124 distinct k-points, 36 of them on the uniform mesh. 4 valence and 34 conduction levels come within 1.2 eV of the edges, and BoltzTraP2 fitted each by a Fourier series that reaches 71 Å in real space. The density, the levels and the fit took 15215 s on 60 CPUs (AMD EPYC).

These are the levels in eV that VASP returned at those k-points, beginning with the nearest to either edge. V1 is the highest valence level and C1 the lowest conduction level.

| k | V3 | V2 | V1 | C1 | C2 | C3 |
| --- | --- | --- | --- | --- | --- | --- |
| (0.5, 0.5, 0.5) | 3.0861 | 3.1703 | 3.2012 | 4.7005 | 4.7126 | 4.7527 |
| (0.25, 0, 0) | 3.0589 | 3.0949 | 3.1196 | 4.4185 | 4.4254 | 4.5365 |
| (0.125, 0, 0) | 3.0563 | 3.0864 | 3.1244 | 4.4187 | 4.4218 | 4.5489 |
| (0.25, 0, 0.125) | 3.0571 | 3.0883 | 3.1254 | 4.4188 | 4.4254 | 4.5350 |
| (0, 0, 0) | 3.0555 | 3.0821 | 3.1260 | 4.4196 | 4.4219 | 4.5480 |
| (0.375, 0, 0.125) | 3.0638 | 3.0927 | 3.1172 | 4.4222 | 4.4314 | 4.5149 |
| (0.125, 0, 0.125) | 3.0558 | 3.0832 | 3.1292 | 4.4252 | 4.4257 | 4.5448 |
| (0.375, 0, 0) | 3.0646 | 3.0965 | 3.1124 | 4.4265 | 4.4318 | 4.5111 |
| (0.125, 0, −0.125) | 3.0580 | 3.0938 | 3.1282 | 4.4274 | 4.4399 | 4.5492 |
| (0, 0, 0.125) | 3.0567 | 3.0845 | 3.1297 | 4.4275 | 4.4327 | 4.5501 |
| (0.375, 0, 0.25) | 3.0702 | 3.0921 | 3.1333 | 4.4278 | 4.4410 | 4.5150 |
| (0.5, 0.25, 0.5) | 3.0802 | 3.1143 | 3.1866 | 4.5741 | 4.5943 | 4.6151 |
| (0.25, 0, −0.125) | 3.0623 | 3.1011 | 3.1243 | 4.4325 | 4.4439 | 4.5302 |
| (0.5, 0, 0) | 3.0690 | 3.0925 | 3.1086 | 4.4327 | 4.4370 | 4.4958 |
| (0.25, 0, 0.25) | 3.0595 | 3.0849 | 3.1404 | 4.4331 | 4.4398 | 4.5282 |
| (0.25, 0.25, 0.5) | 3.0758 | 3.1272 | 3.1830 | 4.6011 | 4.6233 | 4.6317 |
| (0.5, 0, 0.125) | 3.0772 | 3.0929 | 3.1109 | 4.4347 | 4.4442 | 4.4948 |
| (0.375, 0.125, 0.125) | 3.0712 | 3.0936 | 3.1356 | 4.4354 | 4.4472 | 4.5702 |
| (0.5, 0.5, 0.25) | 3.0948 | 3.1695 | 3.1802 | 4.6043 | 4.6629 | 4.8349 |
| (0.375, 0.125, 0.5) | 3.0708 | 3.0969 | 3.1796 | 4.4956 | 4.5108 | 4.5313 |
| (0.375, 0, −0.125) | 3.0717 | 3.0985 | 3.1176 | 4.4384 | 4.4488 | 4.5017 |
| (0.25, 0.5, 0.5) | 3.0874 | 3.1722 | 3.1781 | 4.7103 | 4.7197 | 4.7355 |
| (0.5, 0, 0.25) | 3.0794 | 3.1057 | 3.1247 | 4.4394 | 4.4559 | 4.4949 |
| (0, 0.5, 0.5) | 3.1140 | 3.1413 | 3.1774 | 4.7111 | 4.7264 | 4.7306 |
| (0.25, 0.125, 0.5) | 3.0656 | 3.1021 | 3.1771 | 4.5017 | 4.5321 | 4.5510 |
| (0.5, 0.5, 0) | 3.1032 | 3.1598 | 3.1767 | 4.5697 | 4.6348 | 4.8264 |
| (0.25, 0.125, 0) | 3.0712 | 3.0956 | 3.1312 | 4.4407 | 4.4463 | 4.5876 |
| (0.25, 0.5, −0.25) | 3.0931 | 3.1526 | 3.1760 | 4.6046 | 4.6694 | 4.8264 |
| (0.375, 0, 0.375) | 3.0705 | 3.1007 | 3.1557 | 4.4411 | 4.4527 | 4.5105 |
| (0.125, 0, 0.25) | 3.0580 | 3.0845 | 3.1421 | 4.4413 | 4.4497 | 4.5389 |
| (0.25, 0.125, 0.125) | 3.0696 | 3.0893 | 3.1385 | 4.4413 | 4.4473 | 4.5766 |
| (0.375, 0.125, 0) | 3.0732 | 3.0996 | 3.1286 | 4.4424 | 4.4489 | 4.5692 |
| (0, 0.5, 0.25) | 3.1173 | 3.1249 | 3.1740 | 4.5987 | 4.6693 | 4.8038 |
| (0.5, 0, 0.375) | 3.0742 | 3.1141 | 3.1515 | 4.4434 | 4.4586 | 4.4993 |
| (0, 0, 0.25) | 3.0570 | 3.0926 | 3.1418 | 4.4441 | 4.4639 | 4.5494 |
| (0.5, 0.125, 0.125) | 3.0744 | 3.0932 | 3.1268 | 4.4444 | 4.4573 | 4.5473 |
| (0.5, 0.125, 0.5) | 3.0752 | 3.1069 | 3.1724 | 4.4810 | 4.4945 | 4.5363 |
| (0.5, 0, 0.5) | 3.0719 | 3.1167 | 3.1637 | 4.4447 | 4.4579 | 4.5026 |
| (0.25, 0.5, 0) | 3.0987 | 3.1481 | 3.1711 | 4.5665 | 4.6360 | 4.8088 |
| (0.375, 0.125, 0.375) | 3.0711 | 3.0908 | 3.1708 | 4.4713 | 4.4843 | 4.5454 |
| (0.375, 0.125, 0.25) | 3.0710 | 3.0886 | 3.1517 | 4.4464 | 4.4614 | 4.5620 |
| (0.125, 0.125, 0.5) | 3.0609 | 3.1110 | 3.1705 | 4.5121 | 4.5367 | 4.5717 |
| (0.25, 0.5, 0.25) | 3.0931 | 3.1592 | 3.1700 | 4.6017 | 4.6629 | 4.7867 |
| (0.25, 0.125, 0.375) | 3.0675 | 3.0925 | 3.1699 | 4.4841 | 4.5041 | 4.5464 |
| (0.375, 0.125, −0.375) | 3.0727 | 3.1007 | 3.1699 | 4.5031 | 4.5281 | 4.5331 |
| (0.5, 0.125, 0.25) | 3.0814 | 3.0937 | 3.1414 | 4.4471 | 4.4689 | 4.5498 |
| (0.25, 0, 0.5) | 3.0633 | 3.0987 | 3.1687 | 4.4678 | 4.4875 | 4.5090 |
| (0, 0.5, 0) | 3.1209 | 3.1228 | 3.1686 | 4.5598 | 4.6338 | 4.7794 |
| (0.125, 0.125, 0) | 3.0701 | 3.0877 | 3.1310 | 4.4484 | 4.4486 | 4.5729 |
| (0.25, 0.125, −0.375) | 3.0668 | 3.1080 | 3.1677 | 4.5034 | 4.5284 | 4.5601 |
| (0.125, 0, −0.25) | 3.0578 | 3.1025 | 3.1417 | 4.4495 | 4.4707 | 4.5435 |
| (0.375, 0, 0.5) | 3.0700 | 3.1066 | 3.1671 | 4.4557 | 4.4664 | 4.4989 |
| (0.125, 0, 0.5) | 3.0560 | 3.1041 | 3.1665 | 4.4728 | 4.4983 | 4.5348 |
| (0, 0.25, 0.5) | 3.0824 | 3.1268 | 3.1658 | 4.6098 | 4.6419 | 4.6422 |
| (0.125, 0.125, 0.125) | 3.0691 | 3.0868 | 3.1373 | 4.4512 | 4.4570 | 4.5646 |
| (0, 0.125, 0.5) | 3.0610 | 3.1126 | 3.1655 | 4.5157 | 4.5394 | 4.5739 |
| (0, 0, 0.5) | 3.0528 | 3.1082 | 3.1651 | 4.4781 | 4.4983 | 4.5464 |
| (0.125, 0.125, 0.375) | 3.0632 | 3.1031 | 3.1645 | 4.4946 | 4.5252 | 4.5569 |
| (0.25, 0, 0.375) | 3.0628 | 3.0894 | 3.1592 | 4.4530 | 4.4625 | 4.5180 |
| (0.25, 0.25, 0.25) | 3.0835 | 3.1140 | 3.1638 | 4.5234 | 4.5562 | 4.6091 |
| (0, 0.125, 0) | 3.0694 | 3.0868 | 3.1284 | 4.4533 | 4.4553 | 4.5619 |
| (0.5, 0.125, 0) | 3.0728 | 3.0961 | 3.1211 | 4.4539 | 4.4578 | 4.5411 |
| (0.25, 0, −0.25) | 3.0647 | 3.1046 | 3.1406 | 4.4543 | 4.4757 | 4.5162 |
| (0.125, −0.125, 0.5) | 3.0654 | 3.1086 | 3.1623 | 4.5112 | 4.5359 | 4.5546 |
| (0.5, 0.125, 0.375) | 3.0777 | 3.1039 | 3.1623 | 4.4617 | 4.4821 | 4.5474 |
| (0.125, −0.125, 0) | 3.0688 | 3.0951 | 3.1222 | 4.4548 | 4.4619 | 4.5577 |
| (0.375, 0, −0.25) | 3.0756 | 3.1025 | 3.1345 | 4.4549 | 4.4783 | 4.4892 |
| (0.125, 0.125, −0.375) | 3.0629 | 3.1107 | 3.1615 | 4.5051 | 4.5275 | 4.5850 |
| (0.5, 0.25, 0.25) | 3.0872 | 3.1131 | 3.1612 | 4.5028 | 4.5357 | 4.6506 |
| (0.5, 0.125, −0.375) | 3.0762 | 3.1039 | 3.1612 | 4.4953 | 4.5071 | 4.5213 |
| (0, 0.125, 0.125) | 3.0683 | 3.0932 | 3.1336 | 4.4566 | 4.4708 | 4.5572 |
| (0.25, 0, −0.375) | 3.0645 | 3.1042 | 3.1603 | 4.4710 | 4.4992 | 4.5048 |
| (0.375, −0.125, 0.5) | 3.0753 | 3.1168 | 3.1603 | 4.4793 | 4.4974 | 4.5426 |
| (0, 0.125, 0.375) | 3.0616 | 3.1121 | 3.1599 | 4.5077 | 4.5337 | 4.5583 |
| (0.25, 0.125, −0.125) | 3.0720 | 3.1028 | 3.1341 | 4.4572 | 4.4663 | 4.5870 |
| (0.25, −0.125, 0.5) | 3.0706 | 3.1100 | 3.1592 | 4.4985 | 4.5154 | 4.5401 |
| (0.125, 0, −0.375) | 3.0563 | 3.1074 | 3.1588 | 4.4716 | 4.4939 | 4.5346 |
| (0.25, 0.125, 0.25) | 3.0691 | 3.0868 | 3.1533 | 4.4585 | 4.4695 | 4.5577 |
| (0.125, 0, 0.375) | 3.0576 | 3.0936 | 3.1584 | 4.4590 | 4.4809 | 4.5369 |
| (0, 0, 0.375) | 3.0543 | 3.1033 | 3.1576 | 4.4663 | 4.4907 | 4.5483 |
| (0.125, 0.125, −0.125) | 3.0708 | 3.0937 | 3.1327 | 4.4594 | 4.4661 | 4.5910 |
| (0.375, 0, −0.375) | 3.0726 | 3.1067 | 3.1573 | 4.4652 | 4.4821 | 4.4850 |
| (0.5, 0.25, −0.25) | 3.0865 | 3.1190 | 3.1572 | 4.5668 | 4.5725 | 4.6219 |
| (0.25, −0.125, 0) | 3.0707 | 3.1046 | 3.1110 | 4.4603 | 4.4646 | 4.5456 |
| (0, 0.125, −0.375) | 3.0645 | 3.1046 | 3.1564 | 4.5019 | 4.5262 | 4.5861 |
| (0.125, −0.125, −0.375) | 3.0653 | 3.1143 | 3.1563 | 4.5123 | 4.5394 | 4.5400 |
| (0.375, −0.125, −0.125) | 3.0812 | 3.0969 | 3.1177 | 4.4607 | 4.4729 | 4.5305 |
| (0.25, 0.25, −0.25) | 3.0840 | 3.1291 | 3.1559 | 4.5624 | 4.5714 | 4.6756 |
| (0.25, −0.25, 0.5) | 3.1037 | 3.1189 | 3.1556 | 4.5698 | 4.6024 | 4.6471 |
| (0.375, 0.125, −0.125) | 3.0756 | 3.1024 | 3.1327 | 4.4628 | 4.4694 | 4.5584 |
| (0.125, −0.125, 0.125) | 3.0693 | 3.0898 | 3.1246 | 4.4630 | 4.4669 | 4.5625 |
| (0.125, −0.125, −0.125) | 3.0686 | 3.1042 | 3.1272 | 4.4630 | 4.4778 | 4.5548 |
| (0.375, −0.125, 0) | 3.0737 | 3.0958 | 3.1128 | 4.4630 | 4.4650 | 4.5308 |
| (0.25, −0.125, 0.125) | 3.0692 | 3.0986 | 3.1142 | 4.4631 | 4.4695 | 4.5488 |
| (0.125, −0.125, 0.375) | 3.0684 | 3.0979 | 3.1522 | 4.4990 | 4.5136 | 4.5658 |
| (0, 0.125, −0.125) | 3.0706 | 3.0865 | 3.1301 | 4.4648 | 4.4655 | 4.5727 |
| (0.25, −0.125, −0.375) | 3.0718 | 3.1146 | 3.1517 | 4.5024 | 4.5229 | 4.5305 |
| (0.375, −0.125, −0.25) | 3.0821 | 3.1106 | 3.1277 | 4.4655 | 4.4909 | 4.5306 |
| (0.375, −0.125, −0.375) | 3.0777 | 3.1174 | 3.1503 | 4.4735 | 4.4987 | 4.5363 |
| (0, 0.25, 0.25) | 3.0861 | 3.1246 | 3.1500 | 4.5394 | 4.5835 | 4.6140 |
| (0.125, 0.125, 0.25) | 3.0674 | 3.0923 | 3.1500 | 4.4683 | 4.4890 | 4.5535 |
| (0.25, −0.125, −0.125) | 3.0735 | 3.1108 | 3.1164 | 4.4673 | 4.4794 | 4.5396 |
| (0.375, 0.125, −0.25) | 3.0754 | 3.1025 | 3.1490 | 4.4873 | 4.5041 | 4.5410 |
| (0.25, 0.125, −0.25) | 3.0699 | 3.1078 | 3.1487 | 4.4835 | 4.4995 | 4.5751 |
| (0.25, −0.125, 0.375) | 3.0710 | 3.1025 | 3.1472 | 4.4875 | 4.4994 | 4.5518 |
| (0.375, −0.125, 0.375) | 3.0751 | 3.1122 | 3.1469 | 4.4812 | 4.4952 | 4.5400 |
| (0.375, −0.125, 0.125) | 3.0720 | 3.0981 | 3.1104 | 4.4706 | 4.4742 | 4.5301 |
| (0.5, 0.125, −0.125) | 3.0766 | 3.0961 | 3.1232 | 4.4712 | 4.4757 | 4.5303 |
| (0, 0.125, 0.25) | 3.0653 | 3.1036 | 3.1456 | 4.4778 | 4.5051 | 4.5551 |
| (0.125, 0.125, −0.25) | 3.0677 | 3.1033 | 3.1445 | 4.4814 | 4.4994 | 4.5929 |
| (0.25, 0.25, 0) | 3.0905 | 3.1165 | 3.1436 | 4.5079 | 4.5186 | 4.6535 |
| (0.25, −0.125, 0.25) | 3.0700 | 3.0970 | 3.1270 | 4.4739 | 4.4842 | 4.5525 |
| (0.5, 0.25, 0) | 3.0935 | 3.1168 | 3.1428 | 4.5069 | 4.5178 | 4.6554 |
| (0, 0.25, −0.25) | 3.0887 | 3.1142 | 3.1406 | 4.5748 | 4.5823 | 4.6374 |
| (0, 0.125, −0.25) | 3.0694 | 3.0932 | 3.1404 | 4.4832 | 4.4953 | 4.5851 |
| (0.125, −0.125, −0.25) | 3.0672 | 3.1122 | 3.1403 | 4.4856 | 4.5114 | 4.5481 |
| (0.25, −0.25, −0.25) | 3.0947 | 3.1196 | 3.1388 | 4.5260 | 4.5683 | 4.6278 |
| (0.375, −0.125, 0.25) | 3.0752 | 3.1057 | 3.1209 | 4.4783 | 4.4891 | 4.5328 |
| (0.5, 0.125, −0.25) | 3.0788 | 3.0985 | 3.1381 | 4.4906 | 4.5044 | 4.5190 |
| (0.125, −0.125, 0.25) | 3.0702 | 3.0900 | 3.1354 | 4.4814 | 4.4871 | 4.5670 |
| (0, 0.25, 0) | 3.0921 | 3.1109 | 3.1337 | 4.5231 | 4.5362 | 4.6045 |
| (0.25, −0.125, −0.25) | 3.0741 | 3.1147 | 3.1319 | 4.4839 | 4.5118 | 4.5288 |
| (0.25, −0.25, 0) | 3.0973 | 3.1082 | 3.1271 | 4.5242 | 4.5332 | 4.6190 |
| (0.25, −0.25, 0.25) | 3.0989 | 3.1114 | 3.1258 | 4.5699 | 4.5772 | 4.6134 |

BoltzTraP2 returned 3.2011 eV for the valence band's top and 4.4158 eV for the conduction band's bottom. Their difference is a gap of 1.215 eV, against 0.561 eV in the run that relaxed the cell, which had rVV10 and other settings, and no Hubbard term. The gap is left as it is, with no hybrid's correction.

A series can swing between its points, so 40 further k-points beside the edges were calculated and kept out of the fit:

| k | V1 calculated | V1 fitted | C1 calculated | C1 fitted |
| --- | --- | --- | --- | --- |
| (0.007, −0.018, −0.011) | 3.1260 | 3.1261 | 4.4207 | 4.4207 |
| (−0.039, −0.013, 0.028) | 3.1261 | 3.1261 | 4.4213 | 4.4213 |
| (−0.024, 0.048, −0.071) | 3.1268 | 3.1270 | 4.4283 | 4.4283 |
| (−0.102, 0.088, 0.057) | 3.1248 | 3.1249 | 4.4389 | 4.4396 |
| (0.257, −0.018, −0.011) | 3.1177 | 3.1173 | 4.4218 | 4.4220 |
| (0.211, −0.013, 0.028) | 3.1211 | 3.1211 | 4.4180 | 4.4181 |
| (0.226, 0.048, −0.071) | 3.1252 | 3.1257 | 4.4255 | 4.4249 |
| (0.148, 0.088, 0.057) | 3.1305 | 3.1306 | 4.4322 | 4.4324 |
| (0.257, −0.018, 0.239) | 3.1366 | 3.1366 | 4.4326 | 4.4322 |
| (0.211, −0.013, 0.278) | 3.1443 | 3.1444 | 4.4418 | 4.4416 |
| (0.226, 0.048, 0.179) | 3.1365 | 3.1365 | 4.4270 | 4.4276 |
| (0.148, 0.088, 0.307) | 3.1555 | 3.1555 | 4.4623 | 4.4630 |
| (0.257, 0.232, 0.489) | 3.1830 | 3.1832 | 4.5839 | 4.5838 |
| (0.211, 0.237, −0.472) | 3.1786 | 3.1784 | 4.5932 | 4.5952 |
| (0.226, 0.298, 0.429) | 3.1809 | 3.1810 | 4.6136 | 4.6237 |
| (0.148, 0.338, −0.443) | 3.1731 | 3.1741 | 4.6727 | 4.6672 |
| (0.257, 0.482, 0.489) | 3.1799 | 3.1798 | 4.7080 | 4.7106 |
| (0.211, 0.487, −0.472) | 3.1771 | 3.1770 | 4.7037 | 4.7084 |
| (0.226, −0.452, 0.429) | 3.1723 | 3.1714 | 4.6917 | 4.6884 |
| (0.148, −0.412, −0.443) | 3.1706 | 3.1705 | 4.6527 | 4.6718 |
| (−0.493, −0.018, −0.011) | 3.1091 | 3.1091 | 4.4327 | 4.4327 |
| (0.461, −0.013, 0.028) | 3.1086 | 3.1086 | 4.4324 | 4.4324 |
| (0.476, 0.048, −0.071) | 3.1125 | 3.1125 | 4.4396 | 4.4392 |
| (0.398, 0.088, 0.057) | 3.1239 | 3.1242 | 4.4286 | 4.4286 |
| (−0.493, −0.018, 0.239) | 3.1232 | 3.1233 | 4.4441 | 4.4439 |
| (0.461, −0.013, 0.278) | 3.1306 | 3.1305 | 4.4379 | 4.4377 |
| (0.476, 0.048, 0.179) | 3.1212 | 3.1204 | 4.4296 | 4.4298 |
| (0.398, 0.088, 0.307) | 3.1545 | 3.1548 | 4.4415 | 4.4419 |
| (−0.493, 0.232, 0.489) | 3.1840 | 3.1839 | 4.5552 | 4.5565 |
| (0.461, 0.237, −0.472) | 3.1871 | 3.1877 | 4.5767 | 4.5726 |
| (0.476, 0.298, 0.429) | 3.1903 | 3.1903 | 4.5869 | 4.5950 |
| (0.398, 0.338, −0.443) | 3.1931 | 3.1925 | 4.6571 | 4.6517 |
| (−0.493, 0.482, 0.239) | 3.1794 | 3.1794 | 4.5968 | 4.5969 |
| (0.461, 0.487, 0.278) | 3.1826 | 3.1832 | 4.6092 | 4.6152 |
| (0.476, −0.452, 0.179) | 3.1746 | 3.1745 | 4.5935 | 4.5880 |
| (0.398, −0.412, 0.307) | 3.1761 | 3.1771 | 4.6364 | 4.6337 |
| (−0.493, 0.482, 0.489) | 3.2010 | 3.2009 | 4.6971 | 4.6990 |
| (0.461, 0.487, −0.472) | 3.2001 | 3.1995 | 4.6972 | 4.6981 |
| (0.476, −0.452, 0.429) | 3.1973 | 3.1971 | 4.6855 | 4.6858 |
| (0.398, −0.412, −0.443) | 3.1899 | 3.1865 | 4.6491 | 4.6657 |

Over all the bands, weighted by how near each level is to its edge, the root mean square miss is 2.1 meV. The series overshoots the calculated edges by 3 meV at most.

### Valleys and band edges

A valley is a minimum of a band's distance from the gap. Minima with a barrier of under 15 meV between them count as one valley, which is placed at a point of symmetry if it holds one, and its depth is that of its lowest point. These lie within 0.3 eV of their edge. Copies are those that symmetry makes, less any that are joined in that way, and more copies or bands hold more carriers at the same energy. Each band here holds one electron to a cell, since the two spins are counted apart.

| Carriers | k | Depth (eV) | Copies | Bands |
| --- | --- | --- | --- | --- |
| holes | (0.5, 0.5, 0.5) | 0.000 | 1 | 1 |
| holes | (0.5, 0.5, 0.5) | 0.025 | 1 | 1 |
| holes | (0, 0.5, 0) | 0.080 | 1 | 1 |
| holes | (0, 0.5, 0.5) | 0.121 | 1 | 1 |
| electrons | (0, 0, 0) | 0.000 | 1 | 2 |
| electrons | (0.5, 0, 0) | 0.091 | 1 | 1 |
| electrons | (0, 0, 0) | 0.174 | 1 | 2 |

The highest valence band is 0.09 eV wide among the calculated points, and the lowest conduction band 0.31 eV.

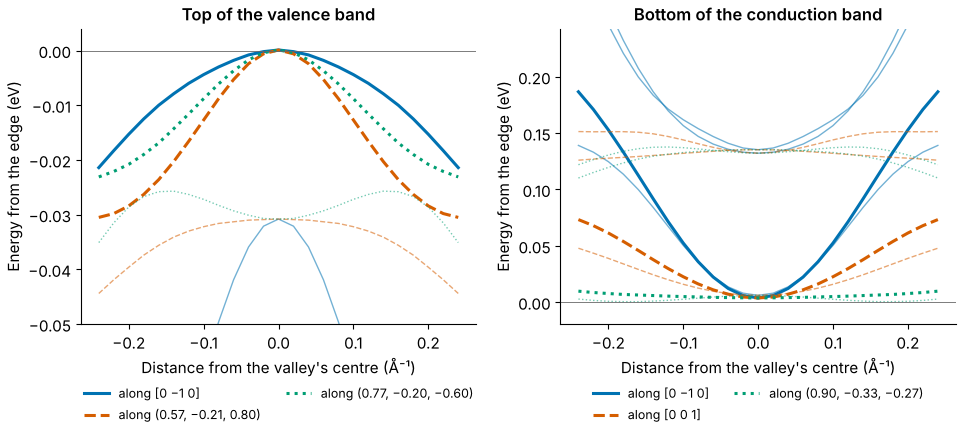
The interpolated bands of Nb2V6SnO21 (S2389) near each edge, in r²SCAN+U, along the three principal axes of that side's conductivity. Thick lines are the band at the edge, and thin ones any of the next three that come into view. The two panels have their own scales.

The band at the holes' edge, in eV from that edge, through k = (0.5, 0.5, 0.5):

| Distance (Å⁻¹) | Along [0 −1 0] | Along (0.57, −0.21, 0.80) | Along (0.77, −0.20, −0.60) |
| --- | --- | --- | --- |
| −0.24 | −0.0214 | −0.0305 | −0.0231 |
| −0.22 | −0.0183 | −0.0298 | −0.0221 |
| −0.20 | −0.0153 | −0.0284 | −0.0208 |
| −0.18 | −0.0125 | −0.0263 | −0.0190 |
| −0.16 | −0.0100 | −0.0236 | −0.0169 |
| −0.14 | −0.0079 | −0.0203 | −0.0143 |
| −0.12 | −0.0060 | −0.0166 | −0.0116 |
| −0.10 | −0.0044 | −0.0127 | −0.0088 |
| −0.08 | −0.0030 | −0.0088 | −0.0061 |
| −0.06 | −0.0018 | −0.0053 | −0.0037 |
| −0.04 | −0.0008 | −0.0024 | −0.0017 |
| −0.02 | −0.0002 | −0.0006 | −0.0004 |
| 0.00 | 0.0001 | 0.0001 | 0.0001 |
| 0.02 | −0.0002 | −0.0006 | −0.0004 |
| 0.04 | −0.0008 | −0.0024 | −0.0017 |
| 0.06 | −0.0018 | −0.0053 | −0.0037 |
| 0.08 | −0.0030 | −0.0088 | −0.0061 |
| 0.10 | −0.0044 | −0.0127 | −0.0088 |
| 0.12 | −0.0060 | −0.0166 | −0.0116 |
| 0.14 | −0.0079 | −0.0203 | −0.0143 |
| 0.16 | −0.0100 | −0.0236 | −0.0169 |
| 0.18 | −0.0125 | −0.0263 | −0.0190 |
| 0.20 | −0.0153 | −0.0284 | −0.0208 |
| 0.22 | −0.0183 | −0.0298 | −0.0221 |
| 0.24 | −0.0214 | −0.0305 | −0.0231 |

Its rise is its mean move away from the gap at ±0.04 Å⁻¹, and a parabola has m/mₑ = 3.81 eV Å² × k² over that rise. These masses are the fitted series' at this one point, and the next section's average over all the warm carriers. A rise that is smaller than the fit's miss of 2.1 meV gives only a rough one.

| Along | Rise (meV) | Mass (mₑ) |
| --- | --- | --- |
| [0 −1 0] | 0.90 | 6.8 |
| (0.57, −0.21, 0.80) | 2.50 | 2.4 |
| (0.77, −0.20, −0.60) | 1.80 | 3.4 |

The band at the electrons' edge, in eV from that edge, through k = (0, 0, 0):

| Distance (Å⁻¹) | Along [0 −1 0] | Along [0 0 1] | Along (0.90, −0.33, −0.27) |
| --- | --- | --- | --- |
| −0.24 | 0.1867 | 0.0733 | 0.0098 |
| −0.22 | 0.1710 | 0.0679 | 0.0086 |
| −0.20 | 0.1529 | 0.0614 | 0.0077 |
| −0.18 | 0.1332 | 0.0539 | 0.0069 |
| −0.16 | 0.1125 | 0.0459 | 0.0064 |
| −0.14 | 0.0916 | 0.0377 | 0.0059 |
| −0.12 | 0.0713 | 0.0298 | 0.0054 |
| −0.10 | 0.0525 | 0.0226 | 0.0050 |
| −0.08 | 0.0359 | 0.0162 | 0.0047 |
| −0.06 | 0.0223 | 0.0110 | 0.0043 |
| −0.04 | 0.0122 | 0.0071 | 0.0041 |
| −0.02 | 0.0059 | 0.0046 | 0.0039 |
| 0.00 | 0.0038 | 0.0038 | 0.0038 |
| 0.02 | 0.0059 | 0.0046 | 0.0039 |
| 0.04 | 0.0122 | 0.0071 | 0.0041 |
| 0.06 | 0.0223 | 0.0110 | 0.0043 |
| 0.08 | 0.0359 | 0.0162 | 0.0047 |
| 0.10 | 0.0525 | 0.0226 | 0.0050 |
| 0.12 | 0.0713 | 0.0298 | 0.0054 |
| 0.14 | 0.0916 | 0.0377 | 0.0059 |
| 0.16 | 0.1125 | 0.0459 | 0.0064 |
| 0.18 | 0.1332 | 0.0539 | 0.0069 |
| 0.20 | 0.1529 | 0.0614 | 0.0077 |
| 0.22 | 0.1710 | 0.0679 | 0.0086 |
| 0.24 | 0.1867 | 0.0733 | 0.0098 |

Its rises and masses are found in the same way. A rise that is smaller than the fit's miss gives only a rough mass.

| Along | Rise (meV) | Mass (mₑ) |
| --- | --- | --- |
| [0 −1 0] | 8.40 | 0.73 |
| [0 0 1] | 3.30 | 1.8 |
| (0.90, −0.33, −0.27) | 0.30 | 20 |

### Effective masses

The mass that counts for conduction averages over every valley and band that the carriers occupy. With one time τ between collisions, σ = ne²τ/m, so the calculated σ/τ and n give the tensor 1/m without any knowledge of τ.

For holes at 300 K, BoltzTraP2 returned these densities and conductivities, with σ/τ in 10¹⁶ S/(m s):

| Fermi level into the band (eV) | Holes per cm³ | xx | xy | xz | yy | yz | zz |
| --- | --- | --- | --- | --- | --- | --- | --- |
| −0.270 | 1.09×10¹⁶ | 0.0016 | 0.0007 | 0.0007 | 0.0039 | −0.0001 | 0.0018 |
| −0.250 | 2.36×10¹⁶ | 0.0034 | 0.0015 | 0.0015 | 0.0084 | −0.0002 | 0.0038 |
| −0.230 | 5.12×10¹⁶ | 0.0074 | 0.0033 | 0.0032 | 0.0181 | −0.0004 | 0.0083 |
| −0.210 | 1.11×10¹⁷ | 0.0160 | 0.0072 | 0.0070 | 0.0393 | −0.0009 | 0.0179 |
| −0.190 | 2.41×10¹⁷ | 0.0346 | 0.0155 | 0.0152 | 0.0851 | −0.0020 | 0.0389 |
| −0.170 | 5.21×10¹⁷ | 0.0751 | 0.0336 | 0.0329 | 0.1845 | −0.0043 | 0.0843 |
| −0.150 | 1.13×10¹⁸ | 0.1626 | 0.0728 | 0.0712 | 0.3997 | −0.0093 | 0.1825 |
| −0.130 | 2.45×10¹⁸ | 0.3518 | 0.1578 | 0.1540 | 0.8654 | −0.0200 | 0.3949 |
| −0.110 | 5.29×10¹⁸ | 0.7597 | 0.3415 | 0.3326 | 1.8709 | −0.0431 | 0.8525 |
| −0.090 | 1.14×10¹⁹ | 1.6337 | 0.7377 | 0.7152 | 4.0321 | −0.0921 | 1.8321 |
| −0.070 | 2.45×10¹⁹ | 3.4817 | 1.5873 | 1.5240 | 8.6327 | −0.1937 | 3.8993 |
| −0.050 | 5.21×10¹⁹ | 7.2831 | 3.3850 | 3.1872 | 18.2294 | −0.3941 | 8.1343 |

Between those rows, the 1.0×10¹⁷ holes per cm³ of a net doping of 10¹⁷ have this σ/τ, in the same unit:

```
    0.014400     0.006447     0.006303
    0.006447     0.035394    -0.000821
    0.006303    -0.000821     0.016166
```

Dividing by ne²/mₑ = 0.2818, also in that unit, gives 1/m in 1/mₑ:

```
    0.05110     0.02288     0.02237
    0.02288     0.12560    -0.00291
    0.02237    -0.00291     0.05737
```

Its principal masses are 7.6 along [0 1 0], 13 along (0.57, −0.21, 0.80) and over 30 along (0.77, −0.20, −0.60). The conductivity mass of grains side by side is their harmonic mean, 12.8 mₑ. The Fermi level lies 0.213 eV from the edge, inside the gap, where one parabolic band of free electrons would hold 6.70×10¹⁵ per cm³. The density-of-states mass is therefore (1.00×10¹⁷/6.70×10¹⁵)^(2/3) = 6.06 mₑ.

With four different tenths of the k-points left out of the fit, though never the two at the edges, the conductivity mass is 12.88, 12.77, 13.06 and 13.71. Its largest change, 0.89 mₑ, is taken as the error from the sampling.

For electrons at 300 K, BoltzTraP2 returned these densities and conductivities, with σ/τ in 10¹⁶ S/(m s):

| Fermi level into the band (eV) | Electrons per cm³ | xx | xy | xz | yy | yz | zz |
| --- | --- | --- | --- | --- | --- | --- | --- |
| −0.255 | 1.02×10¹⁶ | 0.0051 | 0.0098 | 0.0010 | 0.0283 | −0.0004 | 0.0051 |
| −0.235 | 2.21×10¹⁶ | 0.0110 | 0.0212 | 0.0022 | 0.0613 | −0.0009 | 0.0110 |
| −0.215 | 4.80×10¹⁶ | 0.0238 | 0.0460 | 0.0048 | 0.1329 | −0.0019 | 0.0239 |
| −0.195 | 1.04×10¹⁷ | 0.0515 | 0.0997 | 0.0104 | 0.2879 | −0.0042 | 0.0517 |
| −0.175 | 2.25×10¹⁷ | 0.1117 | 0.2160 | 0.0226 | 0.6240 | −0.0091 | 0.1120 |
| −0.155 | 4.88×10¹⁷ | 0.2419 | 0.4681 | 0.0490 | 1.3519 | −0.0198 | 0.2427 |
| −0.135 | 1.06×10¹⁸ | 0.5237 | 1.0135 | 0.1061 | 2.9270 | −0.0427 | 0.5252 |
| −0.115 | 2.29×10¹⁸ | 1.1325 | 2.1917 | 0.2294 | 6.3287 | −0.0923 | 1.1349 |
| −0.095 | 4.93×10¹⁸ | 2.4421 | 4.7265 | 0.4942 | 13.6443 | −0.1983 | 2.4433 |
| −0.075 | 1.06×10¹⁹ | 5.2348 | 10.1338 | 1.0574 | 29.2360 | −0.4220 | 5.2190 |
| −0.055 | 2.24×10¹⁹ | 11.0837 | 21.4667 | 2.2303 | 61.8536 | −0.8797 | 10.9698 |
| −0.035 | 4.65×10¹⁹ | 22.9036 | 44.4021 | 4.5721 | 127.6220 | −1.7580 | 22.3349 |
| −0.015 | 9.24×10¹⁹ | 45.2874 | 87.9543 | 8.8987 | 251.6750 | −3.2395 | 42.9349 |

Between those rows, the 1.0×10¹⁷ electrons per cm³ of a net doping of 10¹⁷ have this σ/τ, in the same unit:

```
    0.0495     0.0959     0.0100
    0.0959     0.2769    -0.0040
    0.0100    -0.0040     0.0497
```

Dividing by ne²/mₑ = 0.2818, also in that unit, gives 1/m in 1/mₑ:

```
    0.176     0.340     0.036
    0.340     0.983    -0.014
    0.036    -0.014     0.176
```

Its principal masses are 0.90 along [0 1 0], 5.3 along [0 0 1] and 25 along (0.90, −0.33, −0.27). The conductivity mass of grains side by side is their harmonic mean, 2.25 mₑ. The Fermi level lies 0.196 eV from the edge, inside the gap, where one parabolic band of free electrons would hold 1.30×10¹⁶ per cm³. The density-of-states mass is therefore (1.00×10¹⁷/1.30×10¹⁶)^(2/3) = 3.90 mₑ.

With four different tenths of the k-points left out of the fit, though never the two at the edges, the conductivity mass is 2.260, 2.245, 2.247 and 2.252. Its largest change, 0.013 mₑ, is taken as the error from the sampling. BoltzTraP2's four fits and sums, for both carriers, took 16 s on 4 CPUs (AMD EPYC).

Hotter carriers reach further from the edge, where a band is no longer a parabola and other valleys begin:

| Carriers | T (K) | Lightest | Middle | Heaviest | Conductivity mass | Density-of-states mass |
| --- | --- | --- | --- | --- | --- | --- |
| holes | 300 | 7.56 | 13.5 | over 30 | 12.8 | 6.06 |
| holes | 600 | 13.1 | 27.1 | over 30 | 23.4 | 5.92 |
| holes | 900 | 19.3 | over 30 | over 30 | over 30 | 5.30 |
| electrons | 300 | 0.903 | 5.34 | 24.6 | 2.25 | 3.90 |
| electrons | 600 | 1.09 | 8.16 | over 30 | 2.81 | 3.81 |
| electrons | 900 | 1.32 | 10.8 | over 30 | 3.43 | 3.74 |

### Polarons

A carrier in a polar crystal polarises the ions round it, and drags that cloud along. The coupling comes from the gap between the electronic permittivity ε∞ and the static one ε₀, which were calculated with the infrared response:

```
    4.247     0.070     0.046
    0.070     4.490     0.110
    0.046     0.110     4.369
```

```
   13.321     1.794     0.596
    1.794    17.904     1.931
    0.596     1.931    16.130
```

For long waves along x, y and z the longitudinal modes are the zeros of ε(ω), and each contributes a part of 1/ε∞ − 1/ε₀, here divided by three for the mean over the directions. The strongest are:

| Wave along | Energy (meV) | Frequency (THz) | Part of 1/ε∞ − 1/ε₀ |
| --- | --- | --- | --- |
| y | 129.3 | 31.26 | 0.0273 |
| x | 128.4 | 31.04 | 0.0264 |
| z | 126.5 | 30.58 | 0.0180 |
| z | 89.3 | 21.60 | 0.0036 |
| y | 119.7 | 28.96 | 0.0028 |
| z | 125.8 | 30.41 | 0.0028 |
| z | 123.6 | 29.89 | 0.0023 |
| x | 55.1 | 13.33 | 0.0023 |
| z | 126.2 | 30.51 | 0.0023 |
| z | 114.7 | 27.73 | 0.0021 |
| y | 56.2 | 13.58 | 0.0020 |
| y | 107.6 | 26.01 | 0.0019 |
| z | 54.5 | 13.19 | 0.0015 |
| x | 126.1 | 30.49 | 0.0013 |
| z | 42.8 | 10.36 | 0.0012 |
| y | 89.5 | 21.65 | 0.0012 |
| z | 124.4 | 30.07 | 0.0012 |
| x | 64.0 | 15.47 | 0.0012 |
| z | 51.1 | 12.35 | 0.0012 |
| z | 120.3 | 29.08 | 0.0011 |
| x | 124.3 | 30.06 | 0.0011 |
| z | 42.0 | 10.16 | 0.0011 |
| y | 40.2 | 9.72 | 0.0010 |
| z | 52.6 | 12.71 | 0.0009 |
| z | 51.0 | 12.34 | 0.0009 |
| z | 117.2 | 28.34 | 0.0009 |
| y | 91.1 | 22.03 | 0.0009 |
| y | 51.3 | 12.40 | 0.0009 |
| x | 27.7 | 6.69 | 0.0009 |
| z | 25.1 | 6.08 | 0.0008 |

All of them add up to 0.1647. They are replaced by the one phonon that a slow carrier would absorb as often, which is 63.1 meV at 300 K.

For holes, with their conductivity mass at 300 K, Fröhlich's coupling is α = (1/ε∞ − 1/ε₀) √(m Ry/ħω) = 0.1647 × √(12.8 × 13.606/0.0631) = 8.66. Feynman's model ties the carrier by a spring to a second particle that stands for the cloud, and chooses its two frequencies v and w, in units of ω, to make the energy least. At 0 K they are 9.03 and 1.32, which binds the polaron by 685 meV. At 300 K the free energy is least for 11.68 and 1.52. The length √(ħ/mω) is 3.1 Å, so the radius is 3.1 × √(3v/(2(v² − w²))) = 1.1 Å. That is under 5 Å, no more than a few bonds, so the continuum fails: its binding isn't to be believed, and its mass and mobility aren't given. Such a carrier is likely to trap itself on one site and move by hopping.

For electrons, with their conductivity mass at 300 K, Fröhlich's coupling is α = (1/ε∞ − 1/ε₀) √(m Ry/ħω) = 0.1647 × √(2.25 × 13.606/0.0631) = 3.63. Feynman's model ties the carrier by a spring to a second particle that stands for the cloud, and chooses its two frequencies v and w, in units of ω, to make the energy least. At 0 K they are 3.56 and 2.44, which binds the polaron by 242 meV. At 300 K the free energy is least for 4.72 and 2.59. The length √(ħ/mω) is 7.3 Å, so the radius is 7.3 × √(3v/(2(v² − w²))) = 4.9 Å. That is under 5 Å, no more than a few bonds, so the continuum fails: its binding isn't to be believed, and its mass and mobility aren't given. Such a carrier is likely to trap itself on one site and move by hopping.

| Carriers | T (K) | Phonon (meV) | α | v | w | Radius (Å) |
| --- | --- | --- | --- | --- | --- | --- |
| holes | 300 | 63.1 | 8.66 | 11.68 | 1.52 | 1.1 |
| holes | 600 | 72.2 | 8.09 | 12.15 | 2.59 | 1.0 |
| holes | 900 | 74.4 | 7.98 | 13.96 | 4.11 | 0.97 |
| electrons | 300 | 63.1 | 3.63 | 4.72 | 2.59 | 4.9 |
| electrons | 600 | 72.2 | 3.39 | 6.58 | 4.15 | 4.2 |
| electrons | 900 | 74.4 | 3.34 | 8.77 | 6.00 | 3.8 |

The model takes one round, parabolic band, with its mass at 300 K in every row, and one phonon, and leaves out the short-range pull of the lattice, which can trap a carrier even where the radius is large.

### The undoped crystal, and its dopants

A band holds carriers as N = 2(m kT/2πħ²)^(3/2) levels at its edge would, with m the density-of-states mass above. Heat then excites nᵢ = √(N_c N_v) exp(−E_g/2kT) of each kind. The gap is 1.215 eV, as these bands have it, and is kept at its value for atoms at rest.

| T (K) | N_c (per cm³) | N_v (per cm³) | E_g/2kT | nᵢ (per cm³) | Fermi level above the valence top (eV) |
| --- | --- | --- | --- | --- | --- |
| 300 | 1.94×10²⁰ | 3.74×10²⁰ | 23.49 | 1.69×10¹⁰ | 0.616 |
| 600 | 5.27×10²⁰ | 1.02×10²¹ | 11.75 | 5.82×10¹⁵ | 0.624 |
| 900 | 9.41×10²⁰ | 1.59×10²¹ | 7.83 | 4.86×10¹⁷ | 0.628 |

A singly charged acceptor that kept the band's shape would hold one of its holes as a hydrogen atom does. With the mean static permittivity of 15.78, it is bound by 13.606 eV × 12.8/15.78² = 700 meV, at a radius of 0.529 Å × 15.78/12.8 = 0.65 Å. That is under 5 Å, too small for this picture, so the real level depends on the dopant and is likely to be deep.

A singly charged donor that kept the band's shape would hold one of its electrons as a hydrogen atom does. With the mean static permittivity of 15.78, it is bound by 13.606 eV × 2.25/15.78² = 123 meV, at a radius of 0.529 Å × 15.78/2.25 = 3.7 Å. That is under 5 Å, too small for this picture, so the real level depends on the dopant and is likely to be deep.

Doping fills the band, which moves the absorption edge up once the Fermi level is inside it, and the free carriers reflect light below their plasma energy ħ√((σ/τ)/(ε_vac ε∞)), where ε_vac is the vacuum's permittivity. Carriers with a mass over 3 are left out. With a mean ε∞ of 4.37, at 300 K:

| Carriers | Per cm³ | Fermi level into the band (eV) | Mean σ/τ (10¹⁶ S/(m s)) | Plasma energy (eV) |
| --- | --- | --- | --- | --- |
| electrons | 10¹⁸ | −0.136 | 1.25 | 0.0118 |
| electrons | 10¹⁹ | −0.076 | 12.5 | 0.0374 |
| electrons | 10²⁰ | −0.012 | 122 | 0.117 |
| electrons | 10²¹ | +0.091 | 993 | 0.333 |

### Limits

A mass's error bar is its largest change when a tenth of the k-points is left out of the fit. That covers the sampling alone, and not the functional or the model. Along [0 0 1] and (0.90, −0.33, −0.27) the electrons' mass is over 3, so their motion that way would be by hopping, and band transport's values along it aren't to be believed. Any open shell's filling is the one in which the run settled, and wasn't compared with others. No Boltzmann mobility is given. Moments that heat has disordered would scatter the carriers and change their bands, which this calculation leaves out. Whether the crystal can be doped is a question for its defects.

Further known sources of error: the electrons' incomplete convergence.
